# Molecular dynamics: survival, melting and thermal motion: Zn4Cu5Si2, polymorph F1

Zn4Cu5Si2 is treated as an alloy, with no charges.

Classical molecular dynamics in a learned interatomic potential, by velocity Verlet with stochastic rescaling of the velocities and of the cell, which sample the constant-temperature, constant-pressure ensemble. It asks whether the structure survives heat, where it melts, and how its atoms move. The nuclei are classical, which overstates the heat capacity and the expansion of light or stiffly bound atoms near room temperature, and understates their motion. The potential has no explicit electrons. The runs last tens of picoseconds in small boxes, so surviving them shows that nothing happens quickly, and says nothing of slow decomposition.

Polymorph F1 has several orderings. Only F1-1 was run, and it stands for orderings that have 100% of the weight at 300 K. No run is long enough for the orderings to come to equilibrium, so each keeps the one that it began with unless atoms are seen to move.

## The box

Relaxed again in the learned potential, the cell has 22 atoms, with a = 5.591, b = 5.926 and c = 8.598 Å, α = 90.1°, β = 90.0° and γ = 90.0°. Its volume is 12.949 Å³ per atom, 2.2% more than in r²SCAN+rVV10. This is the smallest cell with its shortest edges, and all directions below refer to it.

| Atom | Element | x | y | z |
| --- | --- | --- | --- | --- |
| 1 | Si | 0.5000 | 0.7551 | 0.3267 |
| 2 | Si | 0.0000 | 0.2258 | 0.3447 |
| 3 | Si | 0.0000 | 0.7742 | 0.6553 |
| 4 | Si | 0.5000 | 0.2449 | 0.6733 |
| 5 | Cu | 0.7474 | 0.4771 | 0.2020 |
| 6 | Cu | 0.2522 | 0.5000 | 0.5000 |
| 7 | Cu | 0.2526 | 0.5229 | 0.7980 |
| 8 | Cu | 0.2525 | 0.9862 | 0.8408 |
| 9 | Cu | 0.7475 | 0.0138 | 0.1592 |
| 10 | Cu | 0.2525 | 0.0138 | 0.1592 |
| 11 | Cu | 0.2526 | 0.4771 | 0.2020 |
| 12 | Cu | 0.7475 | 0.9862 | 0.8408 |
| 13 | Cu | 0.7474 | 0.5229 | 0.7980 |
| 14 | Cu | 0.7478 | 0.5000 | 0.5000 |
| 15 | Zn | 0.5000 | 0.8239 | 0.6196 |
| 16 | Zn | 0.0000 | 0.2056 | 0.6452 |
| 17 | Zn | 0.5000 | 0.1761 | 0.3804 |
| 18 | Zn | 0.0000 | 0.7944 | 0.3548 |
| 19 | Zn | 0.5000 | 0.2787 | 0.9902 |
| 20 | Zn | 0.0000 | 0.7223 | 0.0098 |
| 21 | Zn | 0.5000 | 0.7213 | 0.0098 |
| 22 | Zn | 0.0000 | 0.2777 | 0.9902 |

It was repeated 3×3×2 times, which gives 396 atoms and a box 16.8 Å wide at its narrowest. The time step was 3 fs, set by the lightest atom.

## Heating until it flows

Three independent runs began at 100 K and were heated at 20 K/ps at zero pressure, with the cell free to change size and shape. The first run's table has every element. Each row is a mean over 2 ps. An element's order is the projection of its 20 strongest Bragg amplitudes on those of the crystal at rest, Re Σ F(hkl) F₀(hkl)* / Σ |F₀(hkl)|². Vibration lowers it gently, and melting takes it to 0. Its move is the mean squared shift, in Å², of its atoms' mean positions since two rows before. The order counts as lost from where its mean over the atoms stays under 0.25, which sliding layers or turning groups can bring about too. The box flows from where every element's move stays over 1.5 Å².

| T (K) | Enthalpy (meV/atom) | V (Å³/atom) | Si order | Cu order | Zn order | Mean order | Si move | Cu move | Zn move |
| --- | --- | --- | --- | --- | --- | --- | --- | --- | --- |
| 120 | 0.0 | 13.054 | 0.99 | 0.98 | 0.97 | 0.98 | 0.00 | 0.00 | 0.00 |
| 160 | 9.3 | 13.060 | 0.98 | 0.95 | 0.93 | 0.95 | 0.01 | 0.01 | 0.01 |
| 199 | 20.7 | 13.116 | 0.98 | 0.96 | 0.94 | 0.96 | 0.00 | 0.00 | 0.00 |
| 239 | 31.8 | 13.154 | 0.98 | 0.95 | 0.93 | 0.95 | 0.00 | 0.00 | 0.00 |
| 279 | 41.0 | 13.154 | 0.98 | 0.95 | 0.93 | 0.95 | 0.00 | 0.00 | 0.00 |
| 319 | 52.7 | 13.211 | 0.98 | 0.95 | 0.93 | 0.95 | 0.00 | 0.00 | 0.00 |
| 358 | 65.3 | 13.247 | 0.98 | 0.93 | 0.92 | 0.94 | 0.00 | 0.00 | 0.00 |
| 398 | 72.2 | 13.253 | 0.97 | 0.93 | 0.92 | 0.94 | 0.00 | 0.00 | 0.00 |
| 438 | 82.4 | 13.283 | 0.97 | 0.92 | 0.91 | 0.93 | 0.00 | 0.00 | 0.00 |
| 478 | 96.1 | 13.350 | 0.97 | 0.91 | 0.90 | 0.91 | 0.00 | 0.00 | 0.00 |
| 518 | 104.7 | 13.387 | 0.96 | 0.90 | 0.89 | 0.91 | 0.00 | 0.00 | 0.00 |
| 557 | 118.6 | 13.425 | 0.96 | 0.90 | 0.89 | 0.91 | 0.00 | 0.00 | 0.00 |
| 597 | 128.4 | 13.459 | 0.95 | 0.88 | 0.88 | 0.90 | 0.00 | 0.00 | 0.00 |
| 637 | 134.2 | 13.460 | 0.96 | 0.89 | 0.88 | 0.90 | 0.00 | 0.00 | 0.00 |
| 677 | 145.1 | 13.541 | 0.95 | 0.87 | 0.87 | 0.89 | 0.00 | 0.00 | 0.00 |
| 716 | 163.3 | 13.624 | 0.94 | 0.86 | 0.86 | 0.87 | 0.00 | 0.00 | 0.00 |
| 756 | 176.4 | 13.642 | 0.94 | 0.85 | 0.85 | 0.87 | 0.00 | 0.00 | 0.00 |
| 796 | 180.9 | 13.643 | 0.94 | 0.85 | 0.86 | 0.87 | 0.00 | 0.00 | 0.01 |
| 836 | 192.6 | 13.693 | 0.93 | 0.83 | 0.84 | 0.85 | 0.00 | 0.01 | 0.01 |
| 876 | 202.7 | 13.716 | 0.92 | 0.83 | 0.84 | 0.85 | 0.00 | 0.01 | 0.01 |
| 915 | 220.7 | 13.797 | 0.92 | 0.81 | 0.82 | 0.84 | 0.00 | 0.01 | 0.01 |
| 955 | 234.4 | 13.864 | 0.92 | 0.80 | 0.81 | 0.83 | 0.00 | 0.01 | 0.01 |
| 995 | 250.4 | 13.909 | 0.91 | 0.79 | 0.80 | 0.81 | 0.00 | 0.01 | 0.01 |
| 1035 | 255.3 | 13.938 | 0.91 | 0.77 | 0.79 | 0.80 | 0.00 | 0.01 | 0.01 |
| 1074 | 271.1 | 13.988 | 0.90 | 0.75 | 0.78 | 0.79 | 0.01 | 0.01 | 0.02 |
| 1114 | 283.3 | 14.092 | 0.89 | 0.74 | 0.76 | 0.78 | 0.01 | 0.02 | 0.03 |
| 1154 | 294.5 | 14.115 | 0.89 | 0.72 | 0.74 | 0.76 | 0.01 | 0.02 | 0.02 |
| 1194 | 306.5 | 14.147 | 0.88 | 0.72 | 0.75 | 0.76 | 0.01 | 0.02 | 0.03 |
| 1234 | 322.7 | 14.252 | 0.87 | 0.71 | 0.73 | 0.75 | 0.01 | 0.03 | 0.03 |
| 1273 | 324.9 | 14.201 | 0.87 | 0.71 | 0.73 | 0.75 | 0.01 | 0.02 | 0.03 |
| 1313 | 357.5 | 14.324 | 0.84 | 0.64 | 0.67 | 0.69 | 0.02 | 0.12 | 0.14 |
| 1353 | 397.2 | 14.537 | 0.76 | 0.53 | 0.58 | 0.59 | 0.10 | 0.42 | 0.55 |
| 1393 | 455.0 | 15.047 | 0.43 | 0.22 | 0.26 | 0.27 | 0.88 | 2.12 | 2.17 |
| 1433 | 518.0 | 15.355 | 0.05 | 0.00 | 0.02 | 0.02 | 6.10 | 7.16 | 7.79 |
| 1472 | 526.7 | 15.411 | 0.00 | 0.00 | -0.01 | 0.00 | 13.88 | 12.65 | 14.45 |
| 1512 | 543.5 | 15.486 | 0.00 | 0.01 | -0.01 | 0.00 | 14.98 | 14.94 | 14.54 |
| 1552 | 550.3 | 15.506 | -0.02 | 0.00 | -0.01 | 0.00 | 13.83 | 13.03 | 15.15 |
| 1592 | 562.5 | 15.615 | -0.02 | 0.00 | -0.02 | -0.01 | 15.07 | 12.81 | 15.17 |

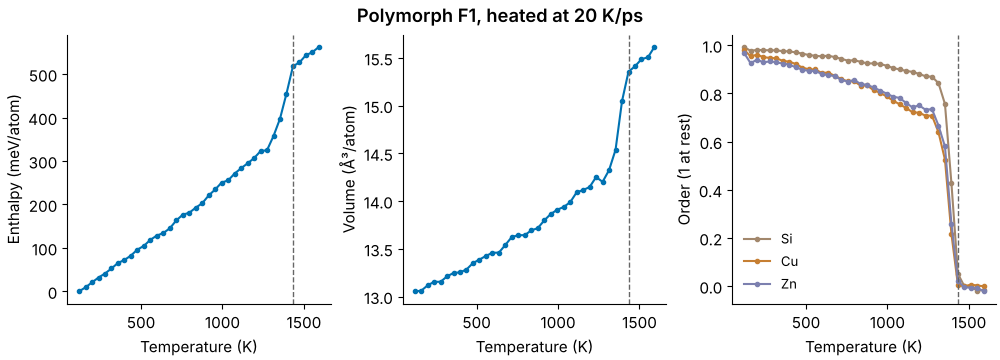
The enthalpy (from the first point), volume and each element's order as polymorph F1 is heated at 20 K/ps in the learned potential. The dashed line, at 1433 K, is where the order's mean over the atoms falls under 0.25 for good.

Heated at 20 K/ps, the crystal lost its order at about 1433 K and flowed from there. A perfect crystal with no surface superheats at this rate, so it would melt below where it flowed.

Another run, with the order's mean over the atoms, and the least move among the elements:

| T (K) | Enthalpy (meV/atom) | V (Å³/atom) | Mean order | Move |
| --- | --- | --- | --- | --- |
| 120 | 0.0 | 13.036 | 0.98 | 0.00 |
| 160 | 10.7 | 13.093 | 0.98 | 0.00 |
| 199 | 20.1 | 13.115 | 0.95 | 0.01 |
| 239 | 31.8 | 13.132 | 0.95 | 0.00 |
| 279 | 41.3 | 13.169 | 0.95 | 0.00 |
| 319 | 51.8 | 13.209 | 0.95 | 0.00 |
| 358 | 63.7 | 13.258 | 0.93 | 0.00 |
| 398 | 75.5 | 13.267 | 0.93 | 0.00 |
| 438 | 86.1 | 13.314 | 0.93 | 0.00 |
| 478 | 93.8 | 13.317 | 0.91 | 0.00 |
| 518 | 102.4 | 13.364 | 0.91 | 0.00 |
| 557 | 117.2 | 13.408 | 0.91 | 0.00 |
| 597 | 127.9 | 13.456 | 0.90 | 0.00 |
| 637 | 137.9 | 13.517 | 0.89 | 0.00 |
| 677 | 148.4 | 13.507 | 0.89 | 0.00 |
| 716 | 167.6 | 13.617 | 0.88 | 0.00 |
| 756 | 174.6 | 13.654 | 0.86 | 0.00 |
| 796 | 188.2 | 13.640 | 0.86 | 0.00 |
| 836 | 195.6 | 13.650 | 0.85 | 0.00 |
| 876 | 206.3 | 13.741 | 0.85 | 0.00 |
| 915 | 220.2 | 13.784 | 0.84 | 0.00 |
| 955 | 238.2 | 13.903 | 0.82 | 0.00 |
| 995 | 252.2 | 13.928 | 0.81 | 0.00 |
| 1035 | 266.8 | 13.950 | 0.80 | 0.01 |
| 1074 | 270.3 | 13.957 | 0.80 | 0.01 |
| 1114 | 293.6 | 14.089 | 0.77 | 0.01 |
| 1154 | 313.5 | 14.124 | 0.75 | 0.01 |
| 1194 | 307.9 | 14.122 | 0.75 | 0.01 |
| 1234 | 322.0 | 14.244 | 0.72 | 0.01 |
| 1273 | 348.9 | 14.356 | 0.69 | 0.01 |
| 1313 | 369.8 | 14.495 | 0.67 | 0.02 |
| 1353 | 403.8 | 14.634 | 0.52 | 0.18 |
| 1393 | 445.0 | 14.903 | 0.29 | 1.35 |
| 1433 | 503.7 | 15.181 | 0.03 | 6.66 |
| 1472 | 526.2 | 15.461 | 0.01 | 10.70 |
| 1512 | 527.3 | 15.346 | 0.01 | 11.66 |
| 1552 | 550.5 | 15.552 | 0.00 | 12.64 |
| 1592 | 580.7 | 15.702 | 0.00 | 14.62 |

Another run, with the order's mean over the atoms, and the least move among the elements:

| T (K) | Enthalpy (meV/atom) | V (Å³/atom) | Mean order | Move |
| --- | --- | --- | --- | --- |
| 120 | 0.0 | 13.046 | 0.98 | 0.00 |
| 160 | 10.7 | 13.087 | 0.98 | 0.00 |
| 199 | 20.6 | 13.095 | 0.97 | 0.00 |
| 239 | 31.1 | 13.141 | 0.96 | 0.00 |
| 279 | 43.7 | 13.177 | 0.95 | 0.00 |
| 319 | 54.1 | 13.209 | 0.94 | 0.00 |
| 358 | 66.3 | 13.259 | 0.94 | 0.00 |
| 398 | 75.1 | 13.296 | 0.93 | 0.00 |
| 438 | 86.3 | 13.316 | 0.92 | 0.00 |
| 478 | 95.5 | 13.350 | 0.92 | 0.00 |
| 518 | 111.6 | 13.380 | 0.90 | 0.00 |
| 557 | 122.1 | 13.412 | 0.90 | 0.00 |
| 597 | 127.4 | 13.420 | 0.90 | 0.00 |
| 637 | 143.8 | 13.506 | 0.89 | 0.00 |
| 677 | 149.9 | 13.549 | 0.88 | 0.00 |
| 716 | 163.6 | 13.595 | 0.87 | 0.00 |
| 756 | 174.9 | 13.601 | 0.87 | 0.00 |
| 796 | 191.5 | 13.689 | 0.85 | 0.00 |
| 836 | 194.4 | 13.708 | 0.85 | 0.00 |
| 876 | 208.9 | 13.747 | 0.84 | 0.00 |
| 915 | 223.1 | 13.831 | 0.83 | 0.00 |
| 955 | 232.9 | 13.819 | 0.83 | 0.00 |
| 995 | 244.1 | 13.818 | 0.81 | 0.00 |
| 1035 | 246.9 | 13.846 | 0.81 | 0.00 |
| 1074 | 268.2 | 13.954 | 0.80 | 0.00 |
| 1114 | 286.0 | 14.018 | 0.78 | 0.01 |
| 1154 | 301.9 | 14.062 | 0.77 | 0.01 |
| 1194 | 315.0 | 14.156 | 0.74 | 0.01 |
| 1234 | 318.2 | 14.154 | 0.73 | 0.01 |
| 1273 | 328.9 | 14.201 | 0.73 | 0.01 |
| 1313 | 355.3 | 14.372 | 0.69 | 0.02 |
| 1353 | 405.9 | 14.568 | 0.55 | 0.08 |
| 1393 | 470.2 | 15.099 | 0.24 | 1.41 |
| 1433 | 509.5 | 15.283 | 0.02 | 6.21 |
| 1472 | 520.8 | 15.362 | 0.00 | 10.90 |
| 1512 | 531.6 | 15.351 | 0.00 | 12.56 |
| 1552 | 554.1 | 15.558 | 0.00 | 14.04 |
| 1592 | 562.5 | 15.541 | 0.00 | 15.64 |

Read in the same way, the runs give:

| Run | Order lost (K) | Flows (K) |
| --- | --- | --- |
| 1 | 1433 | 1433 |
| 2 | 1433 | 1433 |
| 3 | 1393 | 1433 |

Over 3 independent heating runs the order was lost at 1419 ± 20 K. That error is the runs' scatter, and leaves out the potential's own. It is the standard error of the mean, or half the step between rows if that is larger.

## The crystal beside its own melt

A second copy of the box was melted, and cooled to 990 K. That melt and the crystal were each followed there for 8 ps at zero pressure. The enthalpy is from the crystal at rest. Errors are from five blocks, and are doubled, since blocks so short are correlated.

|  | Enthalpy (meV/atom) | V (Å³/atom) |
| --- | --- | --- |
| Crystal | 280.9 ± 5.3 | 13.915 ± 0.041 |
| Melt | 397.2 ± 10.8 | 14.618 ± 0.095 |

So the heat of melting at that temperature is 397.2 − 280.9 = 116 ± 12 meV per atom, and the volume changes by 14.618/13.915 − 1 = 5%. A melt that is thick at that temperature may not have had time to settle, which those errors leave out.

A surface takes away the barrier to melting, so such a melt was stacked on a slab of the crystal 35.1 Å thick, cut across the a axis where that leaves the least dipole. That gave 1188 atoms, 54.6 Å long, with two interfaces of 314 Å². Copies settled for 4 ps at each temperature and then ran for 40 ps at zero pressure. Melting takes up heat and freezing gives it out, so the enthalpy shows which side grows. The table has it in meV per atom, from the mean of each run's first three values.

| Time (ps) | 800 K | 900 K | 1000 K | 1100 K | 1200 K | 1300 K |
| --- | --- | --- | --- | --- | --- | --- |
| 1 | 6.7 | 0.6 | 4.7 | -4.0 | -3.7 | -13.1 |
| 3 | -2.9 | 1.7 | -4.6 | 1.3 | -1.2 | -1.5 |
| 5 | -3.7 | -2.3 | -0.1 | 2.7 | 4.9 | 14.5 |
| 7 | -4.3 | -4.0 | 2.1 | 5.3 | 10.3 | 17.5 |
| 9 | -5.0 | -3.5 | -3.6 | 13.1 | 30.3 | 7.6 |
| 11 | -2.4 | -0.7 | -1.0 | 16.8 | 32.6 | 12.2 |
| 13 | -11.4 | -3.0 | 3.8 | 19.9 | 32.4 | 15.6 |
| 15 | -8.0 | -2.0 | -1.9 | 28.3 | 42.5 | 18.3 |
| 17 | -8.0 | 1.8 | 8.6 | 21.2 | 40.4 | 13.7 |
| 19 | -7.9 | -3.2 | 3.1 | 27.7 | 45.8 | 11.5 |
| 21 | -10.7 | 3.7 | 8.1 | 32.3 | 40.1 | 12.8 |
| 23 | -5.2 | 4.9 | 10.5 | 38.5 | 38.4 | 9.3 |
| 25 | -7.2 | 3.2 | 10.0 | 42.9 | 36.6 | 15.2 |
| 27 | -7.3 | 1.8 | 15.3 | 54.2 | 37.1 | 19.6 |
| 29 | -4.5 | -4.0 | 8.1 | 53.5 | 44.1 | 8.8 |
| 31 | -8.8 | -1.3 | 9.9 | 48.1 | 40.1 | 10.2 |
| 33 | -0.6 | 3.4 | 11.6 | 53.0 | 47.6 | 7.6 |
| 35 | -8.2 | 5.8 | 10.1 | 56.3 | 44.4 | 5.0 |
| 37 | -8.0 | 4.5 | 15.6 | 61.7 | 43.9 | 9.3 |
| 39 | -4.8 | 4.4 | 12.8 | 52.0 | 44.2 | 9.4 |

The mean of the last three values, over the heat of melting of 116 meV per atom, is the run's rise, which is about the share of the box that melted between those times. It misses what melted sooner, so it can be small in a hot run whose slab has gone. Its error is from the scatter between successive values, taken 1.6 times since they are correlated. The table also gives the share of each element's atoms in the slab that ended within 1.5 Å of where they began, and the share of the melt's atoms within 0.7 Å of the crystal's lattice, carried on beyond its faces, at the start and at the end. A run melts if its rise is over 6% and over twice its error. If instead no element kept 30% of its places, its slab counts as gone, by melting while it settled, provided that a colder run melted. Otherwise it has only left its places, as sliding would do too. It grows if half the melt ends on the lattice, or if the enthalpy fell by 6% and the share on the lattice rose by 10 points, since a cold melt also gives out heat by relaxing.

| T (K) | Rise (%) | Si kept (%) | Cu kept (%) | Zn kept (%) | Melt on the lattice (%) | Verdict |
| --- | --- | --- | --- | --- | --- | --- |
| 800 | -6 ± 4 | 99 | 96 | 94 | 15 to 17 | steady |
| 900 | 4 ± 3 | 96 | 89 | 88 | 14 to 16 | steady |
| 1000 | 11 ± 4 | 77 | 64 | 64 | 9 to 8 | melts |
| 1100 | 49 ± 4 | 4 | 1 | 2 | 10 to 5 | melts |
| 1200 | 38 ± 5 | 1 | 1 | 1 | 8 to 4 | melts |
| 1300 | 7 ± 5 | 1 | 0 | 0 | 3 to 4 | slab gone |

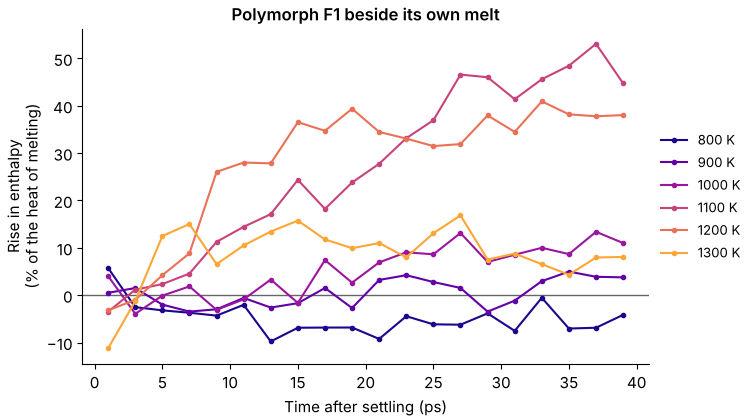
The enthalpy of a box of polymorph F1 and its melt against time, at 6 temperatures, from each run's start and as a share of the heat of melting. A rising line is melting, and a falling one is growth or a relaxing melt. A level line is a slab that neither melts nor grows, or one that has already gone. At 1300 K the slab had gone, but any rise from the run's start to its end is too small or too uncertain to show by itself that it melted.

Beside its own melt it melted from 1000 K, and at 900 K did not clearly melt in 40 ps. It was never seen to grow, so the melting point may be well below 1000 K, and below runs in which the slab stood. A complex crystal grows far more slowly than it melts, and a slab this thin can melt a little below the bulk. This is melting to a liquid of the same composition, and a real sample may first split into other compounds, which takes longer than any of these runs.

## Runs at fixed temperatures

Independent runs began from the crystal at rest. Each settled for 10 ps and was measured for 20 ps at zero pressure, and then ran for 20 ps in its mean cell with a weak thermostat, so that the vibrations are undisturbed. The temperatures were chosen from the runs above. The enthalpy is measured from the crystal at rest, and errors are from five blocks.

| T set (K) | T found (K) | Enthalpy (meV/atom) | V (Å³/atom) | a (Å) | b (Å) | c (Å) | α (°) | β (°) | γ (°) |
| --- | --- | --- | --- | --- | --- | --- | --- | --- | --- |
| 300 | 301 | 79.7 ± 1.0 | 13.211 ± 0.008 | 5.659 ± 0.007 | 5.942 ± 0.006 | 8.644 ± 0.003 | 89.90 ± 0.05 | 90.05 ± 0.03 | 89.97 ± 0.02 |
| 450 | 450 | 119.9 ± 1.0 | 13.337 ± 0.004 | 5.695 ± 0.007 | 5.939 ± 0.005 | 8.675 ± 0.008 | 90.00 ± 0.05 | 90.01 ± 0.03 | 90.03 ± 0.04 |
| 600 | 601 | 162.0 ± 0.9 | 13.484 ± 0.003 | 5.717 ± 0.008 | 5.975 ± 0.009 | 8.685 ± 0.007 | 90.09 ± 0.05 | 89.99 ± 0.08 | 90.06 ± 0.09 |
| 775 | 773 | 210.8 ± 2.1 | 13.647 ± 0.011 | 5.758 ± 0.010 | 5.983 ± 0.005 | 8.717 ± 0.020 | 89.97 ± 0.05 | 89.97 ± 0.10 | 89.96 ± 0.08 |
| 925 | 923 | 255.4 ± 1.5 | 13.810 ± 0.006 | 5.769 ± 0.003 | 6.012 ± 0.003 | 8.761 ± 0.006 | 90.05 ± 0.07 | 89.91 ± 0.03 | 89.94 ± 0.04 |

A run that is still changing shows a drift. These are successive tenths of each measured stretch, as the enthalpy in meV per atom and V in Å³ per atom.

| Tenth | 300 K | 450 K | 600 K | 775 K | 925 K |
| --- | --- | --- | --- | --- | --- |
| 1 | 80.1, 13.244 | 116.2, 13.326 | 155.5, 13.460 | 212.4, 13.638 | 255.0, 13.788 |
| 2 | 82.0, 13.210 | 117.9, 13.341 | 162.7, 13.495 | 200.9, 13.621 | 257.9, 13.844 |
| 3 | 81.9, 13.211 | 121.6, 13.329 | 165.5, 13.491 | 201.1, 13.618 | 250.7, 13.825 |
| 4 | 79.6, 13.221 | 124.2, 13.366 | 156.1, 13.466 | 208.9, 13.627 | 250.5, 13.758 |
| 5 | 82.9, 13.227 | 122.2, 13.348 | 162.2, 13.473 | 214.8, 13.634 | 254.4, 13.798 |
| 6 | 79.0, 13.202 | 119.0, 13.301 | 166.2, 13.505 | 212.0, 13.638 | 255.9, 13.822 |
| 7 | 79.9, 13.216 | 120.4, 13.339 | 161.6, 13.491 | 212.2, 13.655 | 257.0, 13.814 |
| 8 | 79.6, 13.219 | 121.1, 13.337 | 165.0, 13.495 | 217.0, 13.691 | 262.5, 13.840 |
| 9 | 77.0, 13.184 | 118.4, 13.343 | 163.6, 13.492 | 212.3, 13.691 | 260.5, 13.817 |
| 10 | 74.9, 13.181 | 118.3, 13.336 | 161.9, 13.477 | 216.5, 13.653 | 249.6, 13.797 |

Straight lines were put through the runs at 300, 450, 600, 775 and 925 K. They take the two coldest runs, and further ones for as long as the framework stands, no element diffuses and the relaxed frame stays within 3 meV per atom of the coldest's (below). A line's slope is Σ (T − T̄) y / Σ (T − T̄)², where T is the temperature found and Σ (T − T̄)² = 245699 K². With y = ln V, the volume's expansion is 17.509/245699 = 71 ± 1 × 10⁻⁶/K. The same for a, b and c gives 32 ± 3, 20 ± 3 and 20 ± 2 × 10⁻⁶/K. With y the enthalpy in meV, the heat capacity is 69364/245699 = 0.2823 meV/K per atom, or 3.28 ± 0.03 k. The errors are from the blocks' errors, or from the points' scatter about the line where that is larger. These are means over that range with classical nuclei, and a classical harmonic crystal has exactly 3 k.

## Whether it survives

The last frame of each run was relaxed at 0 K, cell and all. A crystal that only vibrated returns to its starting energy, one that gathered defects ends above it, and an end below it is a lower structure or distortion that this box can hold. The framework counts as standing if the order's mean over the atoms is over 0.2 and some element's is over 0.3.

| T (K) | Si order | Cu order | Zn order | Mean order | Relaxed energy (meV/atom) | Relaxed V (Å³/atom) | Atoms off their sites |
| --- | --- | --- | --- | --- | --- | --- | --- |
| 300 | 0.98 | 0.94 | 0.92 | 0.94 | 0.4 | 12.965 | 0 |
| 450 | 0.97 | 0.92 | 0.91 | 0.92 | 0.4 | 12.965 | 0 |
| 600 | 0.95 | 0.88 | 0.88 | 0.89 | 0.0 | 12.949 | 0 |
| 775 | 0.94 | 0.85 | 0.85 | 0.87 | 0.0 | 12.951 | 0 |
| 925 | 0.92 | 0.80 | 0.82 | 0.83 | 0.0 | 12.951 | 0 |

The framework stood for 50 ps at 300, 450, 600, 775 and 925 K. Relaxed at 0 K, the last frame from 300, 450, 600, 775 and 925 K returned to the starting structure. No element's own diffusion was resolved while the framework stood.

## Thermal motion

The atoms' paths were followed over the last 40 ps of each run.

The mean squared displacement of Si, in Å²:

| Time (ps) | 300 K | 450 K | 600 K | 775 K | 925 K |
| --- | --- | --- | --- | --- | --- |
| 0.05 | 0.039 | 0.057 | 0.078 | 0.102 | 0.125 |
| 0.10 | 0.034 | 0.054 | 0.079 | 0.110 | 0.143 |
| 0.15 | 0.054 | 0.081 | 0.112 | 0.148 | 0.185 |
| 0.26 | 0.048 | 0.073 | 0.102 | 0.137 | 0.176 |
| 0.46 | 0.041 | 0.064 | 0.092 | 0.130 | 0.172 |
| 0.77 | 0.042 | 0.062 | 0.089 | 0.123 | 0.162 |
| 1.33 | 0.044 | 0.065 | 0.095 | 0.131 | 0.170 |
| 2.29 | 0.043 | 0.066 | 0.094 | 0.130 | 0.166 |
| 3.98 | 0.044 | 0.067 | 0.093 | 0.127 | 0.167 |
| 6.02 | 0.043 | 0.066 | 0.094 | 0.127 | 0.167 |
| 8.01 | 0.043 | 0.065 | 0.094 | 0.127 | 0.163 |
| 10.00 | 0.042 | 0.066 | 0.094 | 0.129 | 0.166 |
| 11.98 | 0.044 | 0.064 | 0.092 | 0.125 | 0.164 |
| 13.97 | 0.043 | 0.067 | 0.097 | 0.129 | 0.170 |
| 16.01 | 0.045 | 0.065 | 0.092 | 0.130 | 0.166 |

The mean squared displacement of Cu, in Å²:

| Time (ps) | 300 K | 450 K | 600 K | 775 K | 925 K |
| --- | --- | --- | --- | --- | --- |
| 0.05 | 0.026 | 0.039 | 0.052 | 0.067 | 0.081 |
| 0.10 | 0.067 | 0.100 | 0.135 | 0.177 | 0.216 |
| 0.15 | 0.083 | 0.128 | 0.176 | 0.235 | 0.292 |
| 0.26 | 0.073 | 0.118 | 0.167 | 0.231 | 0.297 |
| 0.46 | 0.062 | 0.100 | 0.142 | 0.201 | 0.262 |
| 0.77 | 0.062 | 0.095 | 0.133 | 0.186 | 0.244 |
| 1.33 | 0.066 | 0.099 | 0.143 | 0.200 | 0.259 |
| 2.29 | 0.062 | 0.098 | 0.141 | 0.196 | 0.252 |
| 3.98 | 0.064 | 0.101 | 0.141 | 0.193 | 0.253 |
| 6.02 | 0.063 | 0.098 | 0.140 | 0.190 | 0.253 |
| 8.01 | 0.063 | 0.097 | 0.141 | 0.194 | 0.251 |
| 10.00 | 0.062 | 0.100 | 0.140 | 0.198 | 0.247 |
| 11.98 | 0.063 | 0.099 | 0.138 | 0.196 | 0.255 |
| 13.97 | 0.065 | 0.098 | 0.146 | 0.193 | 0.255 |
| 16.01 | 0.064 | 0.099 | 0.139 | 0.193 | 0.251 |

The mean squared displacement of Zn, in Å²:

| Time (ps) | 300 K | 450 K | 600 K | 775 K | 925 K |
| --- | --- | --- | --- | --- | --- |
| 0.05 | 0.025 | 0.037 | 0.050 | 0.065 | 0.079 |
| 0.10 | 0.064 | 0.096 | 0.131 | 0.171 | 0.211 |
| 0.15 | 0.082 | 0.126 | 0.174 | 0.232 | 0.291 |
| 0.26 | 0.088 | 0.141 | 0.197 | 0.270 | 0.344 |
| 0.46 | 0.063 | 0.101 | 0.145 | 0.207 | 0.277 |
| 0.77 | 0.064 | 0.099 | 0.142 | 0.200 | 0.266 |
| 1.33 | 0.069 | 0.103 | 0.151 | 0.211 | 0.282 |
| 2.29 | 0.065 | 0.105 | 0.149 | 0.210 | 0.277 |
| 3.98 | 0.068 | 0.105 | 0.149 | 0.207 | 0.289 |
| 6.02 | 0.066 | 0.103 | 0.152 | 0.204 | 0.294 |
| 8.01 | 0.067 | 0.101 | 0.146 | 0.206 | 0.298 |
| 10.00 | 0.067 | 0.106 | 0.149 | 0.208 | 0.317 |
| 11.98 | 0.067 | 0.105 | 0.146 | 0.204 | 0.338 |
| 13.97 | 0.069 | 0.102 | 0.157 | 0.207 | 0.346 |
| 16.01 | 0.068 | 0.106 | 0.148 | 0.208 | 0.355 |

U is the variance of an atom's position along one direction, for the atoms that kept to one site, with their mean position over each picosecond within 1 Å of it, and B = 8π²U is the thermal factor that diffraction would measure. Their errors are from the scatter among copies of one site, and from how far the run was off its temperature, and are doubled, since the copies don't move independently. The counts and the furthest move compare an atom's mean position in the last picosecond with that in the first, so they leave out vibration and fast turning. D is a sixth of the slope of the mean squared displacement, between a tenth and four tenths of the run. It is resolved if it's over three times its error, from resampling the atoms, and ten atoms went beyond 2 Å, or if it's over twice its error and five went beyond 6 Å. The element then diffuses if two went beyond 6 Å, and otherwise D is an upper limit. Short of that, it changes place if any atom went beyond 2 Å, and strays if over a quarter of its atoms didn't keep to one site. Otherwise it vibrates, off its site if half its atoms ended over 0.5 Å from any.

| T (K) | Element | Atoms | Kept one site | Median from a site (Å) | U (Å²) | B (Å²) | Over 2 Å | Over 6 Å | Furthest (Å) | D (cm²/s) | Verdict |
| --- | --- | --- | --- | --- | --- | --- | --- | --- | --- | --- | --- |
| 300 | Si | 72 | 72 | 0.11 | 0.0072 ± 0.0001 | 0.57 ± 0.01 | 0 | 0 | 0.1 | not resolved | vibrates |
| 300 | Cu | 180 | 180 | 0.11 | 0.0106 ± 0.0001 | 0.84 ± 0.01 | 0 | 0 | 0.1 | not resolved | vibrates |
| 300 | Zn | 144 | 144 | 0.11 | 0.0112 ± 0.0001 | 0.89 ± 0.01 | 0 | 0 | 0.2 | not resolved | vibrates |
| 450 | Si | 72 | 72 | 0.09 | 0.0109 ± 0.0001 | 0.86 ± 0.01 | 0 | 0 | 0.1 | not resolved | vibrates |
| 450 | Cu | 180 | 180 | 0.10 | 0.0165 ± 0.0001 | 1.30 ± 0.01 | 0 | 0 | 0.1 | not resolved | vibrates |
| 450 | Zn | 144 | 144 | 0.10 | 0.0174 ± 0.0002 | 1.37 ± 0.01 | 0 | 0 | 0.1 | not resolved | vibrates |
| 600 | Si | 72 | 72 | 0.09 | 0.0156 ± 0.0002 | 1.23 ± 0.01 | 0 | 0 | 0.1 | not resolved | vibrates |
| 600 | Cu | 180 | 180 | 0.09 | 0.0232 ± 0.0002 | 1.83 ± 0.02 | 0 | 0 | 0.2 | not resolved | vibrates |
| 600 | Zn | 144 | 144 | 0.09 | 0.0247 ± 0.0003 | 1.95 ± 0.02 | 0 | 0 | 0.2 | not resolved | vibrates |
| 775 | Si | 72 | 72 | 0.10 | 0.0214 ± 0.0003 | 1.69 ± 0.02 | 0 | 0 | 0.1 | not resolved | vibrates |
| 775 | Cu | 180 | 180 | 0.11 | 0.0323 ± 0.0003 | 2.55 ± 0.03 | 0 | 0 | 0.2 | not resolved | vibrates |
| 775 | Zn | 144 | 144 | 0.11 | 0.0345 ± 0.0004 | 2.72 ± 0.03 | 0 | 0 | 0.2 | not resolved | vibrates |
| 925 | Si | 72 | 72 | 0.11 | 0.0278 ± 0.0003 | 2.19 ± 0.03 | 0 | 0 | 0.2 | not resolved | vibrates |
| 925 | Cu | 180 | 180 | 0.13 | 0.0419 ± 0.0004 | 3.31 ± 0.03 | 0 | 0 | 0.3 | not resolved | vibrates |
| 925 | Zn | 144 | 142 | 0.14 | 0.0449 ± 0.0005 | 3.55 ± 0.04 | 2 | 0 | 3.3 | not resolved | changes place |

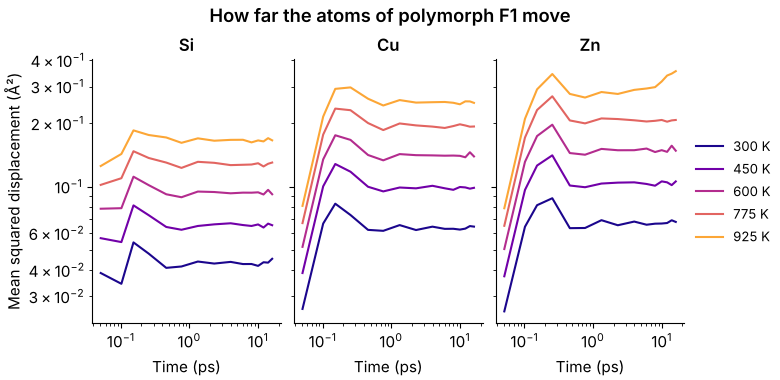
Each element's mean squared displacement against time in polymorph F1, with no defects put in. A level line is bounded motion, such as vibration or a group's turning, and one that keeps rising is hopping, diffusion or the sliding of layers or chains.

## Radial distributions

g(r) is the density of one element's atoms at a distance r from another's, over their mean density. It was gathered in the mean cell in steps of 0.05 Å, and is printed in steps of 0.1 Å from the first that isn't empty.

At 300 K:

| r (Å) | Si–Si | Si–Cu | Si–Zn | Cu–Cu | Cu–Zn | Zn–Zn |
| --- | --- | --- | --- | --- | --- | --- |
| 2.15 | 0 | 0.02 | 0 | 0 | 0 | 0 |
| 2.25 | 0 | 0.81 | 0.01 | 0 | 0.01 | 0 |
| 2.35 | 0 | 4.95 | 0.33 | 0.04 | 0.53 | 0 |
| 2.45 | 0 | 7.78 | 2.12 | 0.53 | 3.98 | 0.11 |
| 2.55 | 0 | 5.76 | 3.55 | 1.44 | 8.20 | 0.57 |
| 2.65 | 0 | 2.44 | 3.10 | 2.15 | 6.64 | 1.26 |
| 2.75 | 0 | 0.66 | 2.95 | 2.64 | 3.00 | 1.59 |
| 2.85 | 0 | 0.10 | 3.17 | 2.62 | 1.00 | 1.39 |
| 2.95 | 0 | 0.02 | 2.40 | 2.05 | 0.34 | 1.12 |
| 3.05 | 0 | 0 | 1.24 | 1.27 | 0.10 | 0.99 |
| 3.15 | 0 | 0 | 0.52 | 0.69 | 0.03 | 1.09 |
| 3.25 | 0 | 0 | 0.39 | 0.41 | 0.01 | 1.32 |
| 3.35 | 0 | 0 | 0.64 | 0.26 | 0 | 1.31 |
| 3.45 | 0 | 0 | 0.70 | 0.27 | 0 | 1.28 |
| 3.55 | 0.02 | 0 | 0.46 | 0.31 | 0 | 1.27 |
| 3.65 | 0.06 | 0 | 0.19 | 0.45 | 0 | 1.29 |
| 3.75 | 0.46 | 0 | 0.14 | 0.81 | 0 | 1.13 |
| 3.85 | 2.38 | 0 | 0.42 | 1.28 | 0 | 0.94 |
| 3.95 | 5.33 | 0 | 1.20 | 1.67 | 0 | 0.73 |
| 4.05 | 6.89 | 0 | 1.89 | 2.06 | 0.03 | 0.73 |
| 4.15 | 6.13 | 0.01 | 1.85 | 2.22 | 0.16 | 1.28 |
| 4.25 | 4.25 | 0.07 | 1.12 | 1.92 | 0.52 | 2.05 |
| 4.35 | 1.80 | 0.33 | 0.63 | 1.33 | 1.01 | 2.10 |
| 4.45 | 0.33 | 1.10 | 0.55 | 0.78 | 1.43 | 1.51 |
| 4.55 | 0.03 | 2.39 | 0.68 | 0.40 | 2.05 | 1.00 |
| 4.65 | 0 | 3.76 | 0.61 | 0.15 | 3.05 | 0.67 |
| 4.75 | 0 | 4.32 | 0.57 | 0.11 | 3.58 | 0.42 |
| 4.85 | 0 | 3.52 | 0.84 | 0.37 | 2.87 | 0.31 |
| 4.95 | 0 | 2.28 | 1.63 | 1.00 | 1.75 | 0.47 |
| 5.05 | 0 | 1.34 | 2.05 | 1.59 | 1.03 | 0.85 |
| 5.15 | 0 | 0.76 | 1.49 | 1.56 | 0.76 | 0.96 |
| 5.25 | 0.01 | 0.32 | 0.64 | 0.96 | 0.62 | 0.89 |
| 5.35 | 0.07 | 0.10 | 0.16 | 0.44 | 0.52 | 0.84 |
| 5.45 | 0.31 | 0.02 | 0.05 | 0.24 | 0.45 | 0.81 |
| 5.55 | 0.79 | 0 | 0.08 | 0.33 | 0.38 | 0.77 |
| 5.65 | 1.20 | 0.01 | 0.19 | 0.49 | 0.36 | 0.73 |
| 5.75 | 1.14 | 0.04 | 0.26 | 0.63 | 0.41 | 0.67 |
| 5.85 | 1.19 | 0.20 | 0.32 | 0.75 | 0.58 | 0.71 |
| 5.95 | 1.20 | 0.65 | 0.48 | 0.79 | 0.81 | 0.84 |

At 450 K:

| r (Å) | Si–Si | Si–Cu | Si–Zn | Cu–Cu | Cu–Zn | Zn–Zn |
| --- | --- | --- | --- | --- | --- | --- |
| 2.15 | 0 | 0.08 | 0 | 0 | 0 | 0 |
| 2.25 | 0 | 1.25 | 0.03 | 0.01 | 0.06 | 0 |
| 2.35 | 0 | 4.97 | 0.53 | 0.11 | 0.97 | 0.02 |
| 2.45 | 0 | 6.92 | 2.17 | 0.59 | 4.09 | 0.16 |
| 2.55 | 0 | 5.39 | 3.25 | 1.45 | 6.98 | 0.60 |
| 2.65 | 0 | 2.71 | 3.06 | 2.14 | 6.10 | 1.18 |
| 2.75 | 0 | 0.98 | 2.99 | 2.44 | 3.38 | 1.44 |
| 2.85 | 0 | 0.27 | 2.74 | 2.38 | 1.44 | 1.41 |
| 2.95 | 0 | 0.07 | 2.29 | 1.89 | 0.55 | 1.20 |
| 3.05 | 0 | 0.01 | 1.42 | 1.39 | 0.19 | 1.11 |
| 3.15 | 0 | 0 | 0.85 | 0.84 | 0.09 | 1.15 |
| 3.25 | 0 | 0 | 0.56 | 0.52 | 0.03 | 1.23 |
| 3.35 | 0 | 0 | 0.62 | 0.36 | 0.01 | 1.28 |
| 3.45 | 0.01 | 0 | 0.57 | 0.31 | 0 | 1.24 |
| 3.55 | 0.02 | 0 | 0.44 | 0.33 | 0 | 1.22 |
| 3.65 | 0.15 | 0 | 0.26 | 0.50 | 0 | 1.15 |
| 3.75 | 0.63 | 0 | 0.25 | 0.79 | 0 | 1.09 |
| 3.85 | 2.16 | 0 | 0.52 | 1.18 | 0 | 0.96 |
| 3.95 | 4.58 | 0 | 1.07 | 1.62 | 0.02 | 0.84 |
| 4.05 | 6.54 | 0 | 1.67 | 2.02 | 0.08 | 0.93 |
| 4.15 | 6.32 | 0.02 | 1.70 | 2.06 | 0.24 | 1.34 |
| 4.25 | 4.38 | 0.11 | 1.31 | 1.87 | 0.56 | 1.80 |
| 4.35 | 2.25 | 0.44 | 0.78 | 1.40 | 0.99 | 1.88 |
| 4.45 | 0.60 | 1.17 | 0.60 | 0.88 | 1.46 | 1.54 |
| 4.55 | 0.11 | 2.28 | 0.59 | 0.49 | 2.00 | 1.09 |
| 4.65 | 0.02 | 3.29 | 0.58 | 0.26 | 2.69 | 0.72 |
| 4.75 | 0 | 3.86 | 0.64 | 0.24 | 3.04 | 0.50 |
| 4.85 | 0 | 3.48 | 0.95 | 0.46 | 2.78 | 0.39 |
| 4.95 | 0 | 2.59 | 1.53 | 0.93 | 2.04 | 0.55 |
| 5.05 | 0 | 1.57 | 1.77 | 1.31 | 1.35 | 0.80 |
| 5.15 | 0 | 0.90 | 1.44 | 1.34 | 0.92 | 0.87 |
| 5.25 | 0.01 | 0.40 | 0.82 | 1.03 | 0.67 | 0.87 |
| 5.35 | 0.09 | 0.19 | 0.31 | 0.61 | 0.54 | 0.84 |
| 5.45 | 0.26 | 0.05 | 0.11 | 0.39 | 0.45 | 0.79 |
| 5.55 | 0.65 | 0.01 | 0.10 | 0.36 | 0.41 | 0.76 |
| 5.65 | 1.06 | 0.01 | 0.17 | 0.46 | 0.40 | 0.74 |
| 5.75 | 1.23 | 0.06 | 0.26 | 0.61 | 0.45 | 0.76 |
| 5.85 | 1.25 | 0.22 | 0.36 | 0.72 | 0.56 | 0.78 |
| 5.95 | 1.19 | 0.61 | 0.54 | 0.80 | 0.74 | 0.85 |

At 600 K:

| r (Å) | Si–Si | Si–Cu | Si–Zn | Cu–Cu | Cu–Zn | Zn–Zn |
| --- | --- | --- | --- | --- | --- | --- |
| 2.15 | 0 | 0.17 | 0 | 0 | 0.01 | 0 |
| 2.25 | 0 | 1.63 | 0.07 | 0.02 | 0.17 | 0 |
| 2.35 | 0 | 4.74 | 0.68 | 0.20 | 1.35 | 0.05 |
| 2.45 | 0 | 6.25 | 2.09 | 0.75 | 4.18 | 0.22 |
| 2.55 | 0 | 5.09 | 3.04 | 1.53 | 6.08 | 0.65 |
| 2.65 | 0 | 2.81 | 3.16 | 2.11 | 5.51 | 1.11 |
| 2.75 | 0 | 1.29 | 2.92 | 2.22 | 3.45 | 1.37 |
| 2.85 | 0 | 0.54 | 2.62 | 2.11 | 1.80 | 1.39 |
| 2.95 | 0 | 0.17 | 2.04 | 1.72 | 0.80 | 1.24 |
| 3.05 | 0 | 0.05 | 1.51 | 1.34 | 0.35 | 1.18 |
| 3.15 | 0 | 0.01 | 1.01 | 0.95 | 0.15 | 1.15 |
| 3.25 | 0 | 0 | 0.71 | 0.65 | 0.06 | 1.19 |
| 3.35 | 0 | 0 | 0.62 | 0.49 | 0.03 | 1.21 |
| 3.45 | 0.03 | 0 | 0.54 | 0.39 | 0.01 | 1.21 |
| 3.55 | 0.06 | 0 | 0.46 | 0.40 | 0 | 1.21 |
| 3.65 | 0.20 | 0 | 0.36 | 0.55 | 0 | 1.10 |
| 3.75 | 0.82 | 0 | 0.38 | 0.79 | 0 | 1.03 |
| 3.85 | 2.02 | 0 | 0.61 | 1.15 | 0.01 | 0.99 |
| 3.95 | 4.02 | 0 | 1.04 | 1.50 | 0.04 | 0.98 |
| 4.05 | 5.67 | 0.02 | 1.49 | 1.83 | 0.12 | 1.09 |
| 4.15 | 5.94 | 0.06 | 1.53 | 1.93 | 0.30 | 1.32 |
| 4.25 | 4.70 | 0.20 | 1.28 | 1.81 | 0.58 | 1.61 |
| 4.35 | 2.72 | 0.55 | 0.93 | 1.43 | 0.96 | 1.69 |
| 4.45 | 1.18 | 1.21 | 0.67 | 1.01 | 1.43 | 1.50 |
| 4.55 | 0.32 | 2.09 | 0.53 | 0.63 | 1.98 | 1.14 |
| 4.65 | 0.10 | 3.00 | 0.55 | 0.36 | 2.48 | 0.81 |
| 4.75 | 0.01 | 3.48 | 0.70 | 0.34 | 2.70 | 0.59 |
| 4.85 | 0 | 3.21 | 1.03 | 0.54 | 2.54 | 0.50 |
| 4.95 | 0 | 2.65 | 1.40 | 0.86 | 2.10 | 0.60 |
| 5.05 | 0 | 1.85 | 1.60 | 1.14 | 1.57 | 0.74 |
| 5.15 | 0 | 1.11 | 1.35 | 1.19 | 1.10 | 0.85 |
| 5.25 | 0.02 | 0.59 | 0.91 | 1.01 | 0.79 | 0.89 |
| 5.35 | 0.13 | 0.27 | 0.48 | 0.72 | 0.60 | 0.82 |
| 5.45 | 0.31 | 0.12 | 0.25 | 0.52 | 0.50 | 0.79 |
| 5.55 | 0.50 | 0.04 | 0.16 | 0.43 | 0.44 | 0.75 |
| 5.65 | 0.94 | 0.03 | 0.18 | 0.45 | 0.43 | 0.75 |
| 5.75 | 1.10 | 0.09 | 0.26 | 0.55 | 0.47 | 0.73 |
| 5.85 | 1.19 | 0.27 | 0.40 | 0.68 | 0.56 | 0.80 |
| 5.95 | 1.11 | 0.60 | 0.56 | 0.80 | 0.71 | 0.88 |

At 775 K:

| r (Å) | Si–Si | Si–Cu | Si–Zn | Cu–Cu | Cu–Zn | Zn–Zn |
| --- | --- | --- | --- | --- | --- | --- |
| 2.05 | 0 | 0.02 | 0 | 0 | 0 | 0 |
| 2.15 | 0 | 0.30 | 0.01 | 0 | 0.02 | 0 |
| 2.25 | 0 | 2.02 | 0.15 | 0.04 | 0.34 | 0 |
| 2.35 | 0 | 4.63 | 0.96 | 0.31 | 1.68 | 0.08 |
| 2.45 | 0 | 5.72 | 2.14 | 0.81 | 4.01 | 0.30 |
| 2.55 | 0 | 4.50 | 2.88 | 1.60 | 5.36 | 0.68 |
| 2.65 | 0 | 2.92 | 2.96 | 1.93 | 4.93 | 1.09 |
| 2.75 | 0 | 1.54 | 2.74 | 2.05 | 3.45 | 1.28 |
| 2.85 | 0 | 0.74 | 2.38 | 1.94 | 2.08 | 1.34 |
| 2.95 | 0 | 0.30 | 1.98 | 1.67 | 1.07 | 1.28 |
| 3.05 | 0 | 0.12 | 1.57 | 1.32 | 0.53 | 1.24 |
| 3.15 | 0 | 0.05 | 1.12 | 0.99 | 0.26 | 1.17 |
| 3.25 | 0 | 0.01 | 0.85 | 0.78 | 0.14 | 1.24 |
| 3.35 | 0.01 | 0 | 0.68 | 0.59 | 0.06 | 1.18 |
| 3.45 | 0.01 | 0 | 0.54 | 0.48 | 0.02 | 1.21 |
| 3.55 | 0.09 | 0 | 0.47 | 0.48 | 0.02 | 1.12 |
| 3.65 | 0.29 | 0 | 0.45 | 0.56 | 0.01 | 1.04 |
| 3.75 | 0.89 | 0 | 0.48 | 0.80 | 0.02 | 0.98 |
| 3.85 | 1.91 | 0 | 0.69 | 1.09 | 0.03 | 1.01 |
| 3.95 | 3.50 | 0.01 | 1.04 | 1.44 | 0.08 | 1.00 |
| 4.05 | 5.01 | 0.03 | 1.25 | 1.68 | 0.18 | 1.12 |
| 4.15 | 5.64 | 0.09 | 1.47 | 1.82 | 0.36 | 1.29 |
| 4.25 | 4.76 | 0.29 | 1.29 | 1.73 | 0.62 | 1.55 |
| 4.35 | 3.19 | 0.65 | 0.97 | 1.44 | 0.99 | 1.52 |
| 4.45 | 1.62 | 1.26 | 0.73 | 1.07 | 1.37 | 1.43 |
| 4.55 | 0.65 | 1.96 | 0.61 | 0.75 | 1.85 | 1.18 |
| 4.65 | 0.22 | 2.68 | 0.60 | 0.50 | 2.23 | 0.88 |
| 4.75 | 0.04 | 3.02 | 0.72 | 0.47 | 2.46 | 0.69 |
| 4.85 | 0.01 | 3.05 | 1.01 | 0.58 | 2.36 | 0.61 |
| 4.95 | 0.01 | 2.62 | 1.28 | 0.82 | 2.07 | 0.66 |
| 5.05 | 0.01 | 2.02 | 1.45 | 1.00 | 1.68 | 0.73 |
| 5.15 | 0.03 | 1.33 | 1.30 | 1.07 | 1.26 | 0.84 |
| 5.25 | 0.03 | 0.80 | 0.96 | 0.96 | 0.93 | 0.84 |
| 5.35 | 0.13 | 0.42 | 0.58 | 0.77 | 0.71 | 0.83 |
| 5.45 | 0.27 | 0.20 | 0.36 | 0.60 | 0.57 | 0.79 |
| 5.55 | 0.49 | 0.09 | 0.23 | 0.51 | 0.49 | 0.76 |
| 5.65 | 0.80 | 0.07 | 0.23 | 0.51 | 0.49 | 0.75 |
| 5.75 | 1.03 | 0.12 | 0.29 | 0.55 | 0.50 | 0.77 |
| 5.85 | 1.15 | 0.28 | 0.41 | 0.66 | 0.57 | 0.84 |
| 5.95 | 1.13 | 0.57 | 0.58 | 0.77 | 0.66 | 0.90 |

At 925 K:

| r (Å) | Si–Si | Si–Cu | Si–Zn | Cu–Cu | Cu–Zn | Zn–Zn |
| --- | --- | --- | --- | --- | --- | --- |
| 2.05 | 0 | 0.05 | 0 | 0 | 0 | 0 |
| 2.15 | 0 | 0.54 | 0.02 | 0.01 | 0.05 | 0 |
| 2.25 | 0 | 2.23 | 0.26 | 0.08 | 0.54 | 0.03 |
| 2.35 | 0 | 4.38 | 1.04 | 0.39 | 1.91 | 0.09 |
| 2.45 | 0 | 5.25 | 2.15 | 0.98 | 3.84 | 0.35 |
| 2.55 | 0 | 4.32 | 2.71 | 1.53 | 4.80 | 0.78 |
| 2.65 | 0 | 2.86 | 2.87 | 1.91 | 4.42 | 1.11 |
| 2.75 | 0 | 1.64 | 2.67 | 1.96 | 3.35 | 1.22 |
| 2.85 | 0 | 0.91 | 2.31 | 1.71 | 2.24 | 1.32 |
| 2.95 | 0 | 0.46 | 1.91 | 1.56 | 1.30 | 1.25 |
| 3.05 | 0 | 0.20 | 1.53 | 1.29 | 0.73 | 1.26 |
| 3.15 | 0 | 0.09 | 1.22 | 1.02 | 0.39 | 1.19 |
| 3.25 | 0 | 0.04 | 0.90 | 0.83 | 0.20 | 1.16 |
| 3.35 | 0.02 | 0.01 | 0.73 | 0.68 | 0.12 | 1.14 |
| 3.45 | 0.07 | 0 | 0.60 | 0.56 | 0.06 | 1.08 |
| 3.55 | 0.14 | 0 | 0.51 | 0.57 | 0.04 | 1.13 |
| 3.65 | 0.39 | 0 | 0.50 | 0.64 | 0.03 | 1.09 |
| 3.75 | 1.00 | 0 | 0.56 | 0.82 | 0.03 | 1.04 |
| 3.85 | 1.95 | 0.01 | 0.76 | 1.07 | 0.06 | 1.02 |
| 3.95 | 3.21 | 0.02 | 0.99 | 1.33 | 0.12 | 1.03 |
| 4.05 | 4.47 | 0.06 | 1.18 | 1.59 | 0.23 | 1.13 |
| 4.15 | 4.99 | 0.16 | 1.31 | 1.66 | 0.40 | 1.30 |
| 4.25 | 4.50 | 0.39 | 1.22 | 1.62 | 0.65 | 1.38 |
| 4.35 | 3.44 | 0.72 | 1.02 | 1.40 | 0.98 | 1.44 |
| 4.45 | 2.09 | 1.22 | 0.82 | 1.13 | 1.35 | 1.37 |
| 4.55 | 1.04 | 1.85 | 0.65 | 0.84 | 1.74 | 1.17 |
| 4.65 | 0.38 | 2.43 | 0.66 | 0.67 | 2.07 | 0.95 |
| 4.75 | 0.18 | 2.78 | 0.76 | 0.57 | 2.26 | 0.80 |
| 4.85 | 0.04 | 2.78 | 1.00 | 0.64 | 2.22 | 0.71 |
| 4.95 | 0.01 | 2.52 | 1.18 | 0.79 | 1.99 | 0.67 |
| 5.05 | 0.01 | 2.07 | 1.31 | 0.92 | 1.70 | 0.76 |
| 5.15 | 0.03 | 1.48 | 1.20 | 0.99 | 1.35 | 0.81 |
| 5.25 | 0.06 | 0.97 | 1.00 | 0.93 | 1.05 | 0.84 |
| 5.35 | 0.17 | 0.59 | 0.70 | 0.80 | 0.80 | 0.81 |
| 5.45 | 0.31 | 0.33 | 0.47 | 0.68 | 0.67 | 0.80 |
| 5.55 | 0.50 | 0.18 | 0.33 | 0.58 | 0.57 | 0.78 |
| 5.65 | 0.71 | 0.13 | 0.27 | 0.54 | 0.52 | 0.78 |
| 5.75 | 0.89 | 0.18 | 0.32 | 0.57 | 0.54 | 0.81 |
| 5.85 | 1.08 | 0.31 | 0.44 | 0.65 | 0.59 | 0.84 |
| 5.95 | 1.07 | 0.57 | 0.62 | 0.76 | 0.66 | 0.88 |

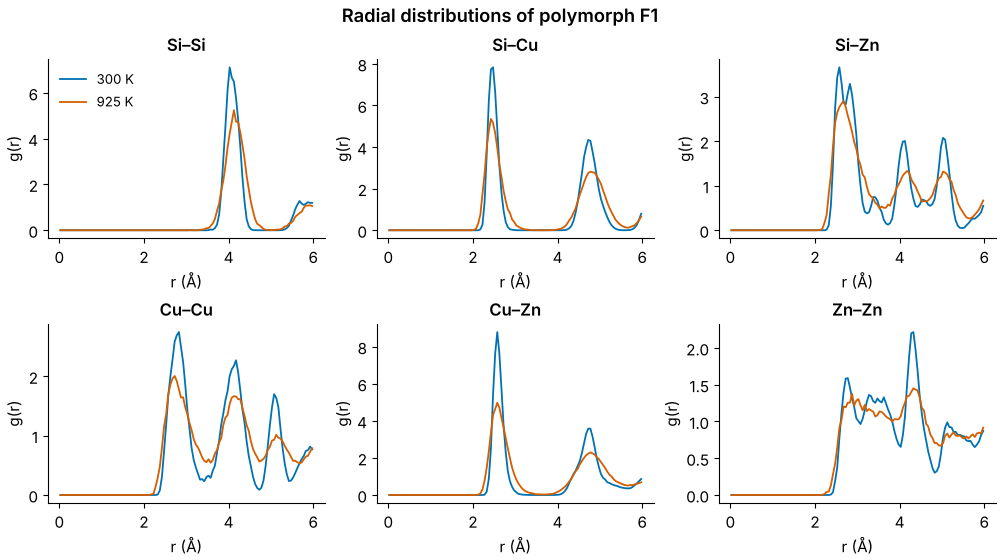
The radial distribution of each pair of elements in polymorph F1, at 300 and 925 K.

The number of neighbours is the integral of 4πr²ρ g(r) out to the minimum after the first peak, on the finer steps. A peak under 0.8 doesn't count, and a pair is left out unless g(r), smoothed, then falls to under 1 and under 0.6 of the peak within the range gathered.

| T (K) | Pair | Peak (Å) | Height | Minimum (Å) | Of the second round the first | Of the first round the second |
| --- | --- | --- | --- | --- | --- | --- |
| 300 | Si–Si | 4.03 | 7.1 | 4.80 | 8.00 | 8.00 |
| 450 | Si–Si | 4.08 | 7.0 | 4.85 | 8.00 | 8.00 |
| 600 | Si–Si | 4.12 | 6.1 | 5.05 | 8.00 | 8.00 |
| 775 | Si–Si | 4.12 | 5.7 | 5.05 | 8.00 | 8.00 |
| 925 | Si–Si | 4.12 | 5.2 | 5.05 | 8.00 | 8.00 |
| 300 | Si–Cu | 2.48 | 7.8 | 3.25 | 6.00 | 2.40 |
| 450 | Si–Cu | 2.43 | 7.0 | 3.30 | 6.00 | 2.40 |
| 600 | Si–Cu | 2.48 | 6.3 | 3.50 | 6.00 | 2.40 |
| 775 | Si–Cu | 2.43 | 5.8 | 3.70 | 6.00 | 2.40 |
| 925 | Si–Cu | 2.43 | 5.4 | 3.65 | 6.00 | 2.40 |
| 300 | Si–Zn | 2.58 | 3.7 | 3.75 | 6.02 | 3.01 |
| 450 | Si–Zn | 2.53 | 3.2 | 3.75 | 6.01 | 3.01 |
| 600 | Si–Zn | 2.62 | 3.2 | 3.70 | 5.94 | 2.97 |
| 775 | Si–Zn | 2.58 | 3.0 | 3.65 | 5.81 | 2.90 |
| 925 | Si–Zn | 2.68 | 2.9 | 3.65 | 5.77 | 2.88 |
| 300 | Cu–Cu | 2.83 | 2.7 | 3.45 | 4.94 | 4.94 |
| 450 | Cu–Cu | 2.78 | 2.5 | 3.50 | 5.02 | 5.02 |
| 600 | Cu–Cu | 2.78 | 2.2 | 3.50 | 5.01 | 5.01 |
| 775 | Cu–Cu | 2.78 | 2.1 | 3.50 | 4.99 | 4.99 |
| 925 | Cu–Cu | 2.73 | 2.0 | 3.55 | 5.09 | 5.09 |
| 300 | Cu–Zn | 2.58 | 8.8 | 3.50 | 5.60 | 7.00 |
| 450 | Cu–Zn | 2.58 | 7.2 | 3.70 | 5.60 | 7.00 |
| 600 | Cu–Zn | 2.58 | 6.3 | 3.70 | 5.60 | 7.00 |
| 775 | Cu–Zn | 2.58 | 5.5 | 3.70 | 5.60 | 7.00 |
| 925 | Cu–Zn | 2.58 | 5.0 | 3.70 | 5.60 | 7.00 |
| 300 | Zn–Zn | 2.78 | 1.6 | 4.00 | 6.38 | 6.38 |

## Vibrational spectra

Each element's spectrum is the power of the Fourier transform of its velocities, in overlapping windows of 4 ps, with the frequencies corrected for the time step. For comparison the 1188 harmonic modes of the same box were found at 0 K by finite displacements, up to 10.0 THz, and none is imaginary beyond 0.3i THz. The difference between the two is from expansion and anharmonic motion.

The spectrum of Si in 1/THz, smoothed by a Gaussian of σ = 0.15 THz, up to 11.4 THz and without the empty rows:

| THz | Harmonic | 300 K | 450 K | 600 K | 775 K | 925 K |
| --- | --- | --- | --- | --- | --- | --- |
| 0.12 | 0.002 | 0.000 | 0.000 | 0.000 | 0.000 | 0.000 |
| 0.38 | 0.000 | 0.000 | 0.000 | 0.000 | 0.000 | 0.001 |
| 0.62 | 0.000 | 0.001 | 0.001 | 0.001 | 0.002 | 0.002 |
| 0.88 | 0.000 | 0.003 | 0.004 | 0.004 | 0.005 | 0.006 |
| 1.12 | 0.005 | 0.007 | 0.009 | 0.010 | 0.011 | 0.012 |
| 1.38 | 0.012 | 0.011 | 0.015 | 0.015 | 0.016 | 0.018 |
| 1.62 | 0.014 | 0.014 | 0.018 | 0.019 | 0.021 | 0.023 |
| 1.88 | 0.017 | 0.019 | 0.022 | 0.025 | 0.026 | 0.029 |
| 2.12 | 0.026 | 0.027 | 0.029 | 0.033 | 0.032 | 0.033 |
| 2.38 | 0.031 | 0.033 | 0.034 | 0.039 | 0.036 | 0.039 |
| 2.62 | 0.034 | 0.034 | 0.037 | 0.041 | 0.040 | 0.043 |
| 2.88 | 0.035 | 0.034 | 0.039 | 0.041 | 0.044 | 0.047 |
| 3.12 | 0.034 | 0.035 | 0.042 | 0.040 | 0.047 | 0.050 |
| 3.38 | 0.037 | 0.036 | 0.043 | 0.041 | 0.050 | 0.054 |
| 3.62 | 0.037 | 0.041 | 0.046 | 0.045 | 0.053 | 0.057 |
| 3.88 | 0.044 | 0.046 | 0.051 | 0.051 | 0.055 | 0.058 |
| 4.12 | 0.046 | 0.047 | 0.051 | 0.053 | 0.055 | 0.058 |
| 4.38 | 0.044 | 0.044 | 0.047 | 0.051 | 0.057 | 0.058 |
| 4.62 | 0.040 | 0.040 | 0.046 | 0.053 | 0.059 | 0.058 |
| 4.88 | 0.028 | 0.046 | 0.051 | 0.056 | 0.060 | 0.057 |
| 5.12 | 0.037 | 0.055 | 0.053 | 0.055 | 0.056 | 0.056 |
| 5.38 | 0.056 | 0.053 | 0.049 | 0.050 | 0.051 | 0.055 |
| 5.62 | 0.054 | 0.045 | 0.043 | 0.046 | 0.048 | 0.056 |
| 5.88 | 0.045 | 0.036 | 0.039 | 0.043 | 0.048 | 0.056 |
| 6.12 | 0.030 | 0.030 | 0.037 | 0.042 | 0.050 | 0.059 |
| 6.38 | 0.023 | 0.028 | 0.036 | 0.044 | 0.054 | 0.065 |
| 6.62 | 0.012 | 0.027 | 0.036 | 0.048 | 0.062 | 0.075 |
| 6.88 | 0.002 | 0.029 | 0.041 | 0.058 | 0.073 | 0.088 |
| 7.12 | 0.000 | 0.034 | 0.051 | 0.072 | 0.089 | 0.107 |
| 7.38 | 0.000 | 0.047 | 0.068 | 0.095 | 0.115 | 0.133 |
| 7.62 | 0.010 | 0.080 | 0.107 | 0.138 | 0.158 | 0.169 |
| 7.88 | 0.143 | 0.159 | 0.178 | 0.206 | 0.211 | 0.211 |
| 8.12 | 0.314 | 0.271 | 0.278 | 0.276 | 0.262 | 0.252 |
| 8.38 | 0.295 | 0.359 | 0.344 | 0.323 | 0.296 | 0.278 |
| 8.62 | 0.422 | 0.392 | 0.358 | 0.343 | 0.306 | 0.277 |
| 8.88 | 0.551 | 0.387 | 0.355 | 0.341 | 0.295 | 0.250 |
| 9.12 | 0.450 | 0.371 | 0.347 | 0.308 | 0.256 | 0.207 |
| 9.38 | 0.295 | 0.364 | 0.307 | 0.237 | 0.193 | 0.159 |
| 9.62 | 0.319 | 0.287 | 0.213 | 0.153 | 0.135 | 0.122 |
| 9.88 | 0.339 | 0.148 | 0.119 | 0.095 | 0.098 | 0.097 |
| 10.12 | 0.112 | 0.061 | 0.068 | 0.067 | 0.075 | 0.077 |
| 10.38 | 0.004 | 0.034 | 0.045 | 0.052 | 0.060 | 0.061 |
| 10.62 | 0.000 | 0.026 | 0.035 | 0.043 | 0.049 | 0.051 |
| 10.88 | 0.000 | 0.022 | 0.029 | 0.036 | 0.040 | 0.044 |
| 11.12 | 0.000 | 0.019 | 0.026 | 0.030 | 0.033 | 0.038 |
| 11.38 | 0.000 | 0.017 | 0.022 | 0.025 | 0.029 | 0.032 |

The spectrum of Cu in 1/THz, smoothed by a Gaussian of σ = 0.15 THz, up to 11.4 THz and without the empty rows:

| THz | Harmonic | 300 K | 450 K | 600 K | 775 K | 925 K |
| --- | --- | --- | --- | --- | --- | --- |
| 0.12 | 0.005 | 0.001 | 0.000 | 0.000 | 0.001 | 0.001 |
| 0.38 | 0.000 | 0.001 | 0.001 | 0.002 | 0.002 | 0.004 |
| 0.62 | 0.000 | 0.003 | 0.004 | 0.006 | 0.008 | 0.011 |
| 0.88 | 0.001 | 0.011 | 0.015 | 0.019 | 0.024 | 0.030 |
| 1.12 | 0.016 | 0.030 | 0.037 | 0.043 | 0.050 | 0.058 |
| 1.38 | 0.045 | 0.054 | 0.066 | 0.071 | 0.082 | 0.088 |
| 1.62 | 0.055 | 0.083 | 0.096 | 0.102 | 0.116 | 0.123 |
| 1.88 | 0.088 | 0.112 | 0.123 | 0.135 | 0.147 | 0.156 |
| 2.12 | 0.141 | 0.136 | 0.150 | 0.167 | 0.171 | 0.179 |
| 2.38 | 0.156 | 0.167 | 0.175 | 0.199 | 0.192 | 0.200 |
| 2.62 | 0.186 | 0.187 | 0.199 | 0.220 | 0.215 | 0.223 |
| 2.88 | 0.203 | 0.207 | 0.231 | 0.230 | 0.234 | 0.239 |
| 3.12 | 0.224 | 0.238 | 0.251 | 0.235 | 0.246 | 0.245 |
| 3.38 | 0.273 | 0.252 | 0.251 | 0.239 | 0.254 | 0.246 |
| 3.62 | 0.264 | 0.259 | 0.258 | 0.247 | 0.253 | 0.243 |
| 3.88 | 0.270 | 0.273 | 0.268 | 0.253 | 0.244 | 0.233 |
| 4.12 | 0.273 | 0.274 | 0.262 | 0.241 | 0.225 | 0.210 |
| 4.38 | 0.278 | 0.246 | 0.224 | 0.206 | 0.195 | 0.180 |
| 4.62 | 0.243 | 0.192 | 0.178 | 0.173 | 0.169 | 0.159 |
| 4.88 | 0.153 | 0.162 | 0.153 | 0.156 | 0.153 | 0.145 |
| 5.12 | 0.129 | 0.161 | 0.145 | 0.146 | 0.139 | 0.133 |
| 5.38 | 0.151 | 0.151 | 0.136 | 0.137 | 0.126 | 0.121 |
| 5.62 | 0.148 | 0.135 | 0.127 | 0.123 | 0.111 | 0.108 |
| 5.88 | 0.129 | 0.122 | 0.115 | 0.104 | 0.093 | 0.091 |
| 6.12 | 0.123 | 0.105 | 0.096 | 0.083 | 0.075 | 0.072 |
| 6.38 | 0.131 | 0.079 | 0.069 | 0.063 | 0.059 | 0.058 |
| 6.62 | 0.077 | 0.047 | 0.044 | 0.045 | 0.046 | 0.048 |
| 6.88 | 0.014 | 0.026 | 0.029 | 0.034 | 0.036 | 0.040 |
| 7.12 | 0.000 | 0.017 | 0.022 | 0.028 | 0.030 | 0.035 |
| 7.38 | 0.000 | 0.014 | 0.018 | 0.024 | 0.027 | 0.031 |
| 7.62 | 0.001 | 0.014 | 0.019 | 0.024 | 0.027 | 0.030 |
| 7.88 | 0.014 | 0.020 | 0.022 | 0.026 | 0.028 | 0.030 |
| 8.12 | 0.032 | 0.027 | 0.028 | 0.029 | 0.028 | 0.030 |
| 8.38 | 0.023 | 0.031 | 0.030 | 0.029 | 0.028 | 0.029 |
| 8.62 | 0.031 | 0.030 | 0.027 | 0.028 | 0.027 | 0.027 |
| 8.88 | 0.037 | 0.027 | 0.025 | 0.026 | 0.024 | 0.023 |
| 9.12 | 0.026 | 0.025 | 0.023 | 0.022 | 0.021 | 0.019 |
| 9.38 | 0.016 | 0.024 | 0.020 | 0.017 | 0.016 | 0.015 |
| 9.62 | 0.015 | 0.018 | 0.014 | 0.012 | 0.012 | 0.012 |
| 9.88 | 0.016 | 0.009 | 0.008 | 0.008 | 0.009 | 0.010 |
| 10.12 | 0.005 | 0.005 | 0.005 | 0.006 | 0.007 | 0.008 |
| 10.38 | 0.000 | 0.003 | 0.004 | 0.005 | 0.006 | 0.006 |
| 10.62 | 0.000 | 0.002 | 0.003 | 0.004 | 0.005 | 0.005 |
| 10.88 | 0.000 | 0.002 | 0.003 | 0.004 | 0.004 | 0.005 |
| 11.12 | 0.000 | 0.002 | 0.002 | 0.003 | 0.004 | 0.004 |
| 11.38 | 0.000 | 0.002 | 0.002 | 0.003 | 0.003 | 0.004 |

The spectrum of Zn in 1/THz, smoothed by a Gaussian of σ = 0.15 THz, up to 11.4 THz and without the empty rows:

| THz | Harmonic | 300 K | 450 K | 600 K | 775 K | 925 K |
| --- | --- | --- | --- | --- | --- | --- |
| 0.12 | 0.006 | 0.001 | 0.000 | 0.001 | 0.001 | 0.002 |
| 0.38 | 0.000 | 0.002 | 0.002 | 0.002 | 0.003 | 0.005 |
| 0.62 | 0.000 | 0.004 | 0.006 | 0.007 | 0.009 | 0.014 |
| 0.88 | 0.001 | 0.013 | 0.018 | 0.022 | 0.029 | 0.037 |
| 1.12 | 0.019 | 0.037 | 0.046 | 0.052 | 0.062 | 0.072 |
| 1.38 | 0.053 | 0.067 | 0.085 | 0.089 | 0.102 | 0.113 |
| 1.62 | 0.070 | 0.106 | 0.125 | 0.130 | 0.146 | 0.159 |
| 1.88 | 0.121 | 0.139 | 0.161 | 0.172 | 0.188 | 0.199 |
| 2.12 | 0.184 | 0.174 | 0.202 | 0.215 | 0.219 | 0.219 |
| 2.38 | 0.206 | 0.223 | 0.233 | 0.244 | 0.226 | 0.225 |
| 2.62 | 0.238 | 0.233 | 0.230 | 0.239 | 0.215 | 0.220 |
| 2.88 | 0.219 | 0.213 | 0.216 | 0.209 | 0.201 | 0.200 |
| 3.12 | 0.215 | 0.196 | 0.195 | 0.180 | 0.188 | 0.181 |
| 3.38 | 0.201 | 0.171 | 0.169 | 0.162 | 0.173 | 0.172 |
| 3.62 | 0.161 | 0.161 | 0.159 | 0.155 | 0.162 | 0.169 |
| 3.88 | 0.155 | 0.158 | 0.158 | 0.156 | 0.163 | 0.170 |
| 4.12 | 0.143 | 0.158 | 0.159 | 0.164 | 0.174 | 0.174 |
| 4.38 | 0.159 | 0.165 | 0.164 | 0.173 | 0.179 | 0.175 |
| 4.62 | 0.183 | 0.174 | 0.171 | 0.183 | 0.182 | 0.175 |
| 4.88 | 0.170 | 0.196 | 0.182 | 0.192 | 0.187 | 0.174 |
| 5.12 | 0.191 | 0.217 | 0.192 | 0.193 | 0.188 | 0.170 |
| 5.38 | 0.216 | 0.215 | 0.195 | 0.189 | 0.175 | 0.160 |
| 5.62 | 0.213 | 0.204 | 0.190 | 0.175 | 0.154 | 0.144 |
| 5.88 | 0.214 | 0.187 | 0.175 | 0.148 | 0.129 | 0.119 |
| 6.12 | 0.202 | 0.160 | 0.145 | 0.115 | 0.102 | 0.091 |
| 6.38 | 0.203 | 0.119 | 0.101 | 0.083 | 0.075 | 0.071 |
| 6.62 | 0.121 | 0.069 | 0.061 | 0.057 | 0.054 | 0.056 |
| 6.88 | 0.024 | 0.035 | 0.037 | 0.040 | 0.041 | 0.044 |
| 7.12 | 0.001 | 0.021 | 0.025 | 0.030 | 0.032 | 0.035 |
| 7.38 | 0.000 | 0.015 | 0.019 | 0.023 | 0.026 | 0.029 |
| 7.62 | 0.000 | 0.012 | 0.016 | 0.020 | 0.023 | 0.025 |
| 7.88 | 0.003 | 0.011 | 0.015 | 0.018 | 0.022 | 0.023 |
| 8.12 | 0.007 | 0.013 | 0.015 | 0.018 | 0.021 | 0.023 |
| 8.38 | 0.008 | 0.015 | 0.016 | 0.019 | 0.020 | 0.022 |
| 8.62 | 0.012 | 0.017 | 0.017 | 0.020 | 0.019 | 0.020 |
| 8.88 | 0.018 | 0.019 | 0.019 | 0.019 | 0.019 | 0.018 |
| 9.12 | 0.018 | 0.018 | 0.018 | 0.018 | 0.017 | 0.015 |
| 9.38 | 0.011 | 0.017 | 0.016 | 0.014 | 0.013 | 0.012 |
| 9.62 | 0.012 | 0.013 | 0.011 | 0.010 | 0.010 | 0.010 |
| 9.88 | 0.012 | 0.008 | 0.007 | 0.007 | 0.008 | 0.008 |
| 10.12 | 0.003 | 0.004 | 0.005 | 0.005 | 0.006 | 0.007 |
| 10.38 | 0.000 | 0.003 | 0.003 | 0.004 | 0.005 | 0.005 |
| 10.62 | 0.000 | 0.002 | 0.003 | 0.003 | 0.004 | 0.005 |
| 10.88 | 0.000 | 0.002 | 0.002 | 0.003 | 0.003 | 0.004 |
| 11.12 | 0.000 | 0.001 | 0.002 | 0.002 | 0.003 | 0.003 |
| 11.38 | 0.000 | 0.001 | 0.002 | 0.002 | 0.002 | 0.003 |

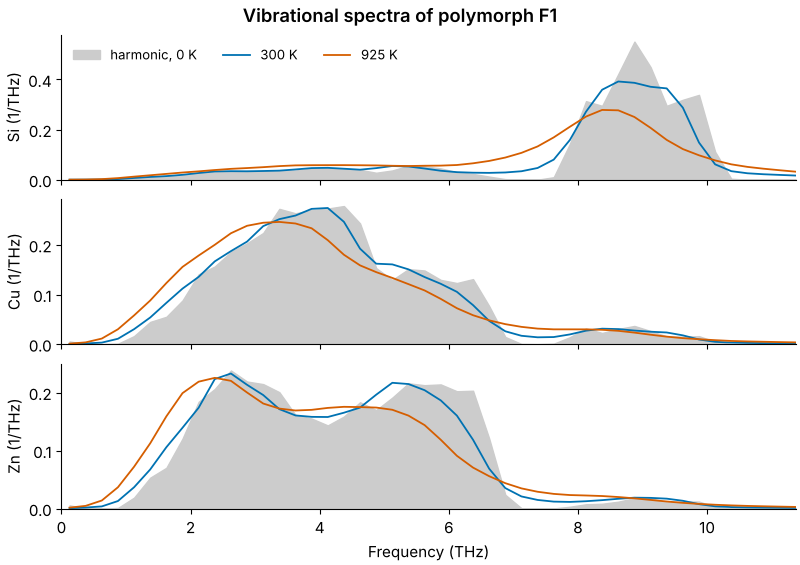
Each element's vibrational spectrum in polymorph F1, from its velocities at 300 and 925 K, over the harmonic spectrum of the same box at 0 K (grey). Each curve has an area of 1.

Each element's mean frequency is the first moment of its spectrum before smoothing, from 0.2 THz to a quarter above the highest harmonic mode. Broad tails count in it, so it can rise while the peaks fall. The table has it in THz, with the error from the scatter between parts of the run, and its change from the harmonic one.

| Element | Harmonic | 300 K | 450 K | 600 K | 775 K | 925 K |
| --- | --- | --- | --- | --- | --- | --- |
| Si | 8.08 | 7.98 ± 0.02 (−1.2%) | 7.84 ± 0.01 (−3.0%) | 7.72 ± 0.02 (−4.5%) | 7.60 ± 0.02 (−5.9%) | 7.49 ± 0.02 (−7.3%) |
| Cu | 4.27 | 4.23 ± 0.02 (−1.1%) | 4.14 ± 0.02 (−3.0%) | 4.11 ± 0.02 (−3.8%) | 4.06 ± 0.01 (−4.9%) | 4.04 ± 0.01 (−5.4%) |
| Zn | 4.28 | 4.22 ± 0.03 (−1.3%) | 4.13 ± 0.01 (−3.5%) | 4.09 ± 0.03 (−4.5%) | 4.04 ± 0.01 (−5.6%) | 3.99 ± 0.02 (−6.8%) |
